# Phonon polaritons: KTl2Zn12Ag6Au3F36, polymorph F1-3

The nominal charges in KTl2Zn12Ag6Au3F36 are K +1, Tl +1, Zn +2, Ag +1, Au +1 and F -1.

The modes are from r²SCAN+rVV10, and the response to a field from r²SCAN, in our DFT code.

Light and a polar vibration of the same frequency mix into a phonon polariton. Its wave vector is k = 2πν√ε(ν), where ε(ν) is ε∞ plus each mode's S/(ν₀² − ν²). The strengths S follow from the Born charges and the modes, and are printed in the log of the infrared spectrum.

With ε∞ of 3.141, 3.518 and 2.927 along x, y and z, and without damping, these give the following. A dash marks a negative permittivity, at which no wave travels. Only the diagonal is used, which is approximate in a crystal of this low symmetry.

| cm⁻¹ | ε xx | ε yy | ε zz | k/2π along x, y, z's fields (cm⁻¹) |
| --- | --- | --- | --- | --- |
| 10.4 | 11.22 | 11.33 | 10.77 | 35 35 34 |
| 20.4 | 14.20 | 15.35 | 12.85 | 77 80 73 |
| 30.4 | 12.43 | 6.28 | 11.24 | 107 76 102 |
| 40.4 | 6.67 | 5.57 | 13.92 | 104 95 151 |
| 50.4 | 4.76 | 8.49 | -17.39 | 110 147 – |
| 60.4 | 9.57 | 9.58 | 6.50 | 187 187 154 |
| 70.4 | 12.89 | 1.16 | 10.47 | 253 76 228 |
| 80.4 | 1.61 | 6.22 | 10.84 | 102 200 265 |
| 90.4 | 10.27 | 6.04 | 26.97 | 290 222 469 |
| 100.4 | 8.79 | 9.36 | 8.78 | 298 307 298 |
| 110.4 | 13.26 | 10.58 | 34.49 | 402 359 648 |
| 120.4 | -28.95 | 0.33 | -24.01 | – 69 – |
| 130.4 | 10.56 | 9.79 | -395.03 | 424 408 – |
| 140.4 | 13.71 | 16.05 | -8.54 | 520 563 – |
| 150.4 | 18.37 | 14.19 | 5.90 | 645 567 365 |
| 160.4 | 55.55 | 4.88 | 4.65 | 1195 354 346 |
| 170.4 | -12.77 | 20.65 | 3.76 | – 774 331 |
| 180.4 | -31.68 | -35.92 | 3.77 | – – 350 |
| 190.4 | -14.99 | 6.57 | 5.96 | – 488 465 |
| 200.4 | -0.84 | 3.85 | 7.51 | – 393 549 |
| 210.4 | 1.52 | 10.04 | 5.69 | 259 667 502 |
| 220.4 | 4.63 | -0.89 | 8.82 | 474 – 655 |
| 230.4 | -16.55 | 0.58 | -11.57 | – 176 – |
| 240.4 | -6.01 | 4.93 | -1.66 | – 534 – |
| 250.4 | -2.67 | -2.48 | 4.43 | – – 527 |
| 260.4 | -4.86 | 2.63 | -69.13 | – 422 – |
| 270.4 | -0.04 | 9.15 | 0.57 | – 818 204 |
| 280.4 | 1.68 | 8.39 | 2.19 | 364 812 415 |
| 290.4 | 4.47 | 16.75 | 7.88 | 614 1189 815 |
| 300.4 | 14.20 | 55.68 | 15.50 | 1132 2242 1183 |
| 310.4 | -0.47 | 2.18 | 191.71 | – 458 4298 |
| 320.4 | -0.15 | -11.34 | 0.32 | – – 180 |
| 330.4 | -2.56 | -10.46 | -23.19 | – – – |
| 340.4 | 2.82 | -2.93 | -4.93 | 571 – – |
| 350.4 | 4.71 | -2.66 | -0.79 | 760 – – |
| 360.4 | 14.12 | 0.85 | 7.25 | 1354 333 971 |
| 370.4 | 2.59 | -0.82 | -4.50 | 596 – – |
| 380.4 | 43.96 | 5.73 | 11.34 | 2522 910 1281 |
| 390.4 | -1.05 | -1.55 | 0.87 | – – 364 |
| 400.4 | 6.64 | 5.17 | 31.43 | 1031 911 2245 |
| 410.4 | -2.29 | -0.20 | -56.00 | – – – |
| 420.4 | 0.08 | 0.69 | -1.62 | 120 350 – |
| 430.4 | 0.56 | 1.06 | -0.31 | 322 443 – |
| 440.4 | 1.04 | 1.20 | 0.72 | 450 483 373 |
| 450.4 | 1.71 | 1.47 | 1.78 | 588 547 601 |
| 460.4 | 20.63 | 5.01 | 38.83 | 2091 1031 2869 |
| 470.4 | 0.89 | 1.59 | -0.74 | 443 593 – |
| 480.4 | 1.64 | 1.84 | 0.37 | 615 651 291 |
| 490.4 | 2.84 | 2.17 | 1.19 | 827 722 534 |
| 500.4 | -2.70 | 1.06 | -0.88 | – 516 – |
| 510.4 | 0.62 | 1.84 | 0.62 | 402 692 402 |
| 520.4 | 1.13 | 2.01 | 0.94 | 554 738 505 |
| 530.4 | 1.39 | 2.12 | 1.14 | 625 773 565 |
| 540.4 | 1.56 | 2.21 | 1.28 | 674 803 612 |
| 550.4 | 1.68 | 2.28 | 1.40 | 714 832 651 |
| 560.4 | 1.79 | 2.35 | 1.50 | 749 859 687 |
| 570.4 | 1.87 | 2.41 | 1.59 | 780 885 719 |
| 580.4 | 1.95 | 2.46 | 1.66 | 810 911 749 |
| 590.4 | 2.01 | 2.51 | 1.73 | 837 936 777 |
| 600.4 | 2.07 | 2.56 | 1.79 | 864 960 804 |
| 610.4 | 2.12 | 2.60 | 1.85 | 889 984 830 |
| 620.4 | 2.17 | 2.64 | 1.90 | 914 1007 855 |
| 630.4 | 2.22 | 2.67 | 1.95 | 938 1030 880 |
| 640.4 | 2.26 | 2.71 | 1.99 | 962 1053 904 |

Where some of the whole tensor's principal values are negative and others positive the crystal is hyperbolic, and guides light on cones. These are the ranges over which the number of negative values stays the same, leaving out those narrower than 3 cm⁻¹:

| From (cm⁻¹) | To (cm⁻¹) | Signs |
| --- | --- | --- |
| 139 | 143 | one principal value negative |
| 176 | 180 | one principal value negative |
| 215 | 219 | one principal value negative |
| 219 | 223 | one principal value negative |
| 229 | 236 | one principal value negative |
| 241 | 244 | one principal value negative |
| 251 | 257 | one principal value negative |
| 260 | 264 | two negative |
| 267 | 274 | one principal value negative |
| 306 | 311 | one principal value negative |
| 311 | 318 | two negative |
| 320 | 326 | one principal value negative |
| 334 | 338 | two negative |
| 338 | 342 | two negative |
| 342 | 348 | two negative |
| 349 | 355 | two negative |
| 356 | 363 | one principal value negative |
| 368 | 377 | two negative |
| 410 | 421 | two negative |
| 425 | 432 | one principal value negative |
| 432 | 438 | one principal value negative |
| 461 | 465 | one principal value negative |
| 465 | 476 | one principal value negative |
| 498 | 514 | one principal value negative |

A flat face binds a surface polariton near where ε rises through −1, and a small sphere resonates where it rises through −2. Taking each axis as if it were isotropic, and leaving out crossings that lie within 1 cm⁻¹ of a mode with strength along that axis:

| Axis | ε = −1 (cm⁻¹) | ε = −2 (cm⁻¹) |
| --- | --- | --- |
| x | 233, 252, 262, 269, 315, 366, 408, 411, 464, 502 | 233, 261, 268, 314, 365, 404, 463, 501 |
| y | 27, 160, 164, 197, 220, 326, 355, 365, 370, 385, 393 | 27, 160, 163, 197, 230, 325, 347, 352, 365, 385, 389 |
| z | 52, 94, 117, 145, 154, 237, 241, 264, 268, 365, 375, 385, 404, 408, 426, 469, 500 | 52, 94, 117, 144, 154, 237, 264, 268, 346, 365, 373, 384, 404, 408, 419, 466, 499 |

With a break of under 0.5 cm⁻¹ taken as none, the widest band in which ε is under −1 is 380.9–399.8 cm⁻¹ along x, 310.9–325.6 cm⁻¹ along y and 327.8–350.0 cm⁻¹ along z. Such a band can end within 1 cm⁻¹ of a mode, and so at a crossing that the table leaves out.

Along y the end at 325.6 cm⁻¹ is only a weak mode's break. With breaks of under 2 cm⁻¹ passed over, as a little damping would close them, the band goes on to 355.3 cm⁻¹. Along x, 400 cm⁻¹ is only a weak mode's break; past breaks under 2 cm⁻¹ that band ends at 408 cm⁻¹.

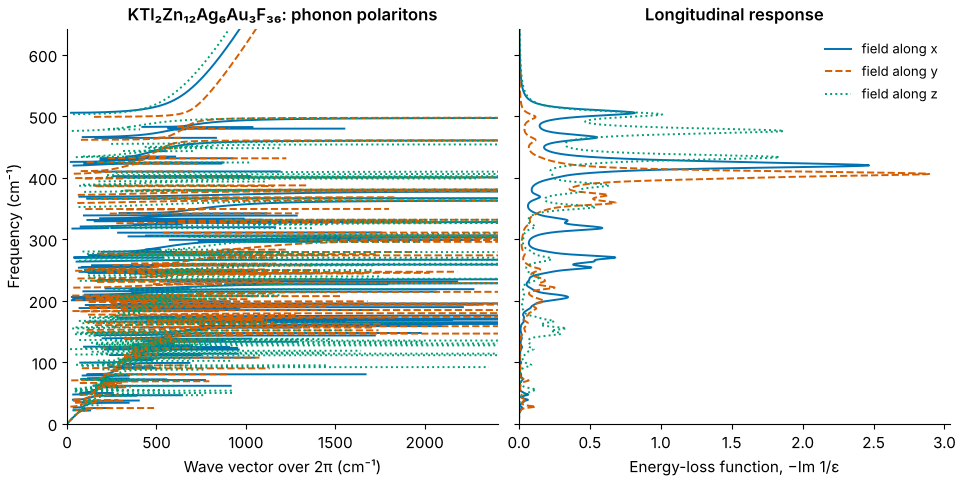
Left: the dispersion of light in polymorph F1-3 of KTl2Zn12Ag6Au3F36, without damping, for a field along each Cartesian axis. No wave travels where a curve is missing. Right: the energy-loss function with the assumed widths, which peaks at the longitudinal frequencies.

The widest ranges over which it is hyperbolic without a break, on a grid with steps of 0.11 cm⁻¹, are 327–381, 388–438 and 176–205 cm⁻¹.
